# Inelastic neutron scattering: Na2Li3In2Cu3Ag2Sn4S2O12, polymorph S8

The nominal charges in Na2Li3In2Cu3Ag2Sn4S2O12 are Na +1, Li +1, In +1, Cu +1, Ag +1, Sn +4, S -2 and O -2.

The phonons here are calculated in the learned interatomic potential that was used for the structure search.

A neutron that creates a phonon loses that phonon's energy, so the scattering at each momentum transfer Q maps the spectrum. For one mode of angular frequency ω and eigenvector e, the strength is |Σ b·exp(−Q·U·Q/2)·(Q·e)/√m|²·(n + 1)·ħ/(2ω). Σ runs over the primitive cell's N atoms, b is the natural element's coherent scattering length in pymatgen's table, U the atom's mean square displacement, m its mass and n the mode's occupation. The dynamical matrix is taken at Q with the atoms' positions in its phases, so e already holds the phase factor through which the atoms interfere. S(Q, E) is the sum of the strengths in an energy bin, averaged over the directions of Q, and divided by N and by the bin's width. Modes under 0.1 THz are left out.

## Polymorph S8

The phonons are the learned potential's, from a supercell of 2880 atoms. In each of 40 shells of Q, 0.25 1/Å thick, 100 vectors were drawn at random. The table gives S(Q, E) in thousandths of fm² per meV and atom, averaged over ranges of Q in 1/Å. Empty rows are skipped. Below the optical modes the scattering comes from few of the vectors, and is the least sure. Warming fills the low modes, but its thermal factor also weakens every one-phonon line, so the warm spectrum can lie under the cold one at high energies.

| Energy (meV) | 20 K, Q 0 to 2 | 20 K, Q 2 to 4 | 20 K, Q 4 to 6 | 20 K, Q 6 to 8 | 20 K, Q 8 to 10 | 300 K, Q 2 to 10 |
| --- | --- | --- | --- | --- | --- | --- |
| 0.0 to 2.2 | 0.1 | 3.2 | 6.4 | 20.8 | 15.1 | 87.1 |
| 2.2 to 4.4 | 1.0 | 20.0 | 37.6 | 81.0 | 110.4 | 214.3 |
| 4.4 to 6.6 | 1.8 | 25.3 | 58.3 | 103.3 | 155.4 | 228.6 |
| 6.6 to 8.8 | 1.9 | 22.9 | 54.1 | 109.1 | 151.1 | 176.2 |
| 8.8 to 11.0 | 1.5 | 20.1 | 45.9 | 89.9 | 128.9 | 137.6 |
| 11.0 to 13.2 | 1.9 | 24.7 | 55.6 | 108.5 | 162.8 | 142.5 |
| 13.2 to 15.5 | 1.6 | 18.4 | 43.5 | 85.8 | 128.1 | 102.1 |
| 15.5 to 17.7 | 1.7 | 16.7 | 37.4 | 77.5 | 112.8 | 84.4 |
| 17.7 to 19.9 | 1.6 | 12.6 | 30.7 | 60.3 | 86.6 | 60.6 |
| 19.9 to 22.1 | 1.0 | 7.0 | 17.3 | 34.1 | 51.4 | 32.9 |
| 22.1 to 24.3 | 1.4 | 8.4 | 21.6 | 40.5 | 58.0 | 35.1 |
| 24.3 to 26.5 | 1.2 | 8.2 | 20.2 | 41.0 | 58.7 | 34.3 |
| 26.5 to 28.7 | 1.2 | 8.9 | 23.7 | 44.5 | 65.3 | 38.0 |
| 28.7 to 30.9 | 0.9 | 7.4 | 18.4 | 34.0 | 51.5 | 30.1 |
| 30.9 to 33.1 | 0.8 | 6.9 | 17.5 | 32.7 | 48.9 | 27.8 |
| 33.1 to 35.3 | 0.9 | 8.6 | 23.3 | 39.7 | 59.1 | 33.6 |
| 35.3 to 37.5 | 0.7 | 5.3 | 14.3 | 25.7 | 37.5 | 19.8 |
| 37.5 to 39.7 | 0.5 | 4.0 | 10.5 | 18.6 | 28.6 | 14.8 |
| 39.7 to 42.0 | 0.9 | 6.8 | 18.2 | 32.1 | 46.8 | 24.9 |
| 42.0 to 44.2 | 0.7 | 5.9 | 15.6 | 27.0 | 42.0 | 21.5 |
| 44.2 to 46.4 | 0.7 | 4.7 | 12.9 | 21.9 | 32.5 | 16.8 |
| 46.4 to 48.6 | 0.2 | 1.5 | 3.3 | 6.0 | 9.0 | 4.5 |
| 48.6 to 50.8 | 0.7 | 4.5 | 12.2 | 21.2 | 29.4 | 15.4 |
| 50.8 to 53.0 | 0.4 | 3.0 | 8.2 | 14.1 | 22.1 | 10.9 |
| 53.0 to 55.2 | 0.7 | 6.1 | 16.5 | 28.6 | 42.4 | 21.3 |
| 55.2 to 57.4 | 0.9 | 7.4 | 19.6 | 33.2 | 50.7 | 25.0 |
| 57.4 to 59.6 | 1.0 | 7.5 | 19.9 | 34.8 | 52.8 | 25.5 |
| 59.6 to 61.8 | 0.9 | 6.4 | 16.8 | 29.3 | 43.7 | 21.2 |
| 61.8 to 64.0 | 0.8 | 5.2 | 13.8 | 24.2 | 36.8 | 17.6 |
| 64.0 to 66.2 | 0.8 | 5.9 | 15.7 | 28.2 | 42.4 | 20.2 |
| 66.2 to 68.5 | 0.8 | 6.0 | 16.0 | 28.4 | 42.1 | 20.1 |
| 68.5 to 70.7 | 0.9 | 5.6 | 15.4 | 26.9 | 40.4 | 19.1 |
| 70.7 to 72.9 | 0.6 | 3.3 | 8.8 | 15.6 | 22.4 | 10.8 |
| 72.9 to 75.1 | 0.6 | 3.0 | 8.2 | 14.1 | 23.1 | 10.3 |
| 75.1 to 77.3 | 1.1 | 4.6 | 11.9 | 22.1 | 34.5 | 15.5 |
| 77.3 to 79.5 | 0.6 | 2.8 | 6.5 | 10.9 | 18.3 | 8.1 |
| 79.5 to 81.7 | 1.3 | 4.8 | 12.3 | 22.3 | 33.7 | 15.4 |
| 81.7 to 83.9 | 0.7 | 2.6 | 7.0 | 12.0 | 17.7 | 8.2 |
| 83.9 to 86.1 | 0.4 | 1.6 | 4.6 | 8.5 | 12.2 | 5.6 |

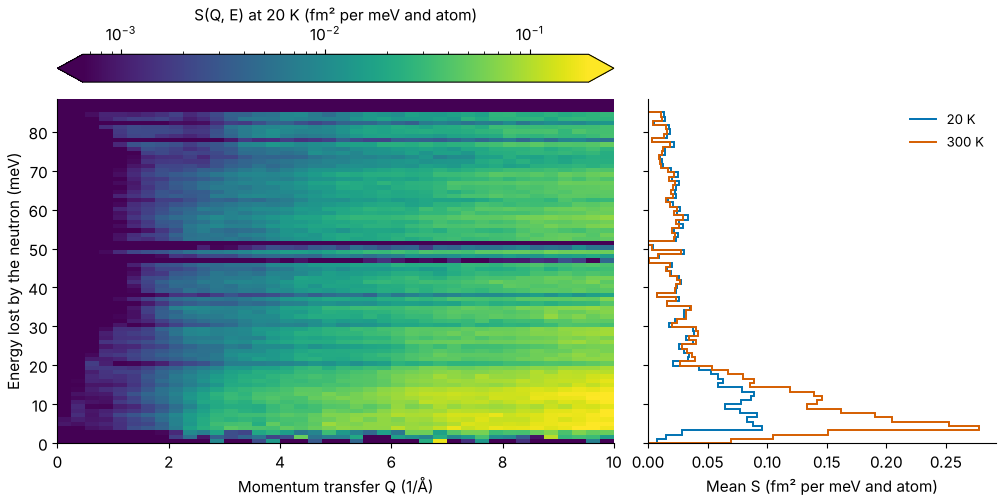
The coherent one-phonon scattering by a powder of S8 at 20 K (left, on a logarithmic scale), and its mean over Q from 2 to 10 1/Å at two temperatures (right). The speckle comes from sampling 100 vectors in each shell of Q.

These are the peaks of the mean spectrum at 20 K. A peak is a bin, 1.10 meV wide, that stands over three combined standard errors above the dip between it and any higher one. The search starts after the first bin that lies wholly above 0.1 THz, and at most the ten highest are listed.

| Energy (meV) | THz | S (fm² per meV and atom) | Standard error of S over ten batches of directions |
| --- | --- | --- | --- |
| 3.9 | 0.93 | 0.0957 | ±0.0023 |
| 7.2 | 1.74 | 0.0917 | ±0.0011 |
| 12.7 | 3.07 | 0.0892 | ±0.0009 |
| 16.0 | 3.87 | 0.0631 | ±0.0008 |
| 22.6 | 5.47 | 0.0340 | ±0.0006 |
| 25.9 | 6.27 | 0.0380 | ±0.0004 |
| 28.2 | 6.81 | 0.0390 | ±0.0006 |
| 34.8 | 8.41 | 0.0348 | ±0.0004 |
| 49.1 | 11.88 | 0.0298 | ±0.0005 |
| 58.0 | 14.02 | 0.0332 | ±0.0004 |

## Limits

As a test, six supercells were drawn from the harmonic phonons' own distribution of displacements, with zero-point motion. This is the rms force that the harmonic constants miss in them, as a share of the whole, at the first of 100, 300 and 600 K where it passes 40%. The test's supercell is smaller than the phonons', and has harmonic constants of its own. A large share need not shift an element's mean frequency much.

| T (K) | All atoms of S8 | Li | O | Na | S | Cu | Ag | In | Sn |
| --- | --- | --- | --- | --- | --- | --- | --- | --- | --- |
| 300 | 26% | 32% | 22% | 37% | 30% | 55% | 38% | 26% | 19% |
| 600 | 43% | 42% | 30% | 57% | 49% | 79% | 46% | 65% | 27% |

The bars cover the sampling alone. Incoherent scattering, absorption, scattering by several phonons and the modes' widths are left out, as is which Q and E an instrument can reach. In S8 43% of the rms force at 600 K isn't harmonic, so its values at that temperature and above are rough. For Cu in S8 55% of the rms force isn't harmonic at 300 K, so that element's motion is rough from there. No separate long-range electric term is added to the phonons, so the splitting of longitudinal from transverse optical modes is missing at Γ and rough near it. Neutrons are strongly absorbed by natural In, and that absorption is left out.
